# Raman spectra of a single crystal: LuTa3SeBr22, polymorph S2

The nominal charges in LuTa3SeBr22 are Lu +3, Ta +5, Se +4 and Br -1.

The modes are from r²SCAN+rVV10, and the response to a field from r²SCAN, in our DFT code.

A single crystal shows a mode's Raman tensor entry by entry. With the laser polarised along i and the analyser along j, a line's area goes as the square of the entry ij, summed over a degenerate mode's partners, times (ν₀ − ν)⁴ (n + 1)/ν, as in a powder. The tensors are those calculated for the Raman spectrum, in the Cartesian axes of the relaxed cell, and are printed in its log.

The largest area is that of the mode at 146 cm⁻¹ (A) in the geometry xx, where the squared entry is 31.7055 Å⁴/amu. With that as 100, at 532 nm and 300 K, the areas are:

| cm⁻¹ | Symmetry | xx | yy | zz | yz | xz | xy |
| --- | --- | --- | --- | --- | --- | --- | --- |
| 17.6 | A | 0.0 | 0.9 | 3.7 | 2.5 | 0.1 | 0.1 |
| 19.1 | A | 0.0 | 0.3 | 2.1 | 1.2 | 0.2 | 0.0 |
| 20.8 | A | 0.1 | 1.2 | 5.0 | 2.1 | 0.8 | 2.6 |
| 22.2 | A | 0.3 | 0.0 | 0.5 | 1.7 | 0.5 | 1.7 |
| 29.7 | A | 1.3 | 0.9 | 0.9 | 1.2 | 0.0 | 0.5 |
| 30.2 | A | 0.6 | 1.3 | 3.1 | 0.5 | 0.0 | 0.0 |
| 36.7 | A | 2.8 | 1.8 | 0.0 | 0.0 | 0.0 | 1.2 |
| 39.4 | A | 6.3 | 4.4 | 17.9 | 13.9 | 1.3 | 1.8 |
| 43.8 | A | 1.7 | 4.3 | 1.0 | 0.8 | 0.2 | 1.8 |
| 45.0 | A | 4.4 | 17.6 | 0.0 | 0.8 | 0.1 | 4.5 |
| 46.1 | A | 1.3 | 4.3 | 0.0 | 0.6 | 0.9 | 0.3 |
| 47.8 | A | 0.4 | 2.4 | 12.0 | 0.0 | 0.4 | 0.7 |
| 49.6 | A | 1.6 | 0.7 | 1.1 | 0.0 | 0.2 | 0.1 |
| 50.8 | A | 0.3 | 2.4 | 0.1 | 0.0 | 4.8 | 0.5 |
| 52.6 | A | 0.6 | 1.8 | 0.7 | 0.0 | 0.1 | 0.6 |
| 53.9 | A | 0.0 | 0.0 | 0.5 | 0.0 | 0.0 | 0.0 |
| 55.3 | A | 0.0 | 0.8 | 1.3 | 0.7 | 0.0 | 0.2 |
| 57.3 | A | 0.3 | 0.0 | 0.0 | 0.0 | 1.0 | 0.1 |
| 59.6 | A | 0.5 | 0.6 | 1.8 | 1.2 | 0.1 | 0.0 |
| 64.1 | A | 0.3 | 0.4 | 2.1 | 0.6 | 0.5 | 0.0 |
| 67.6 | A | 2.2 | 0.6 | 0.0 | 0.0 | 0.2 | 0.0 |
| 68.3 | A | 0.5 | 1.7 | 3.9 | 1.2 | 0.2 | 0.4 |
| 72.3 | A | 2.8 | 0.5 | 16.4 | 2.9 | 0.1 | 0.0 |
| 73.9 | A | 0.2 | 1.5 | 0.0 | 0.2 | 0.7 | 0.0 |
| 75.4 | A | 0.4 | 1.5 | 0.8 | 0.0 | 3.7 | 0.3 |
| 77.5 | A | 1.5 | 7.1 | 2.2 | 0.7 | 1.7 | 1.3 |
| 80.3 | A | 5.3 | 5.7 | 23.3 | 11.9 | 0.4 | 4.8 |
| 82.9 | A | 3.1 | 1.7 | 2.6 | 1.2 | 1.4 | 1.3 |
| 84.0 | A | 0.1 | 12.9 | 7.8 | 2.0 | 1.1 | 0.1 |
| 87.3 | A | 0.1 | 4.6 | 0.3 | 0.1 | 0.3 | 1.1 |
| 88.7 | A | 3.7 | 5.1 | 1.6 | 2.4 | 0.5 | 0.3 |
| 88.9 | A | 3.6 | 0.8 | 1.2 | 0.6 | 0.1 | 1.4 |
| 89.9 | A | 7.8 | 10.1 | 1.6 | 1.8 | 1.1 | 1.1 |
| 93.7 | A | 4.2 | 4.0 | 14.3 | 0.1 | 0.5 | 3.3 |
| 95.0 | A | 0.4 | 0.3 | 1.4 | 0.1 | 0.2 | 0.4 |
| 101.8 | A | 1.4 | 0.4 | 6.3 | 2.0 | 0.2 | 1.0 |
| 103.5 | A | 0.8 | 0.2 | 1.1 | 0.6 | 0.0 | 0.7 |
| 106.3 | A | 1.1 | 7.4 | 10.5 | 6.5 | 0.3 | 2.0 |
| 108.0 | A | 2.0 | 0.5 | 6.1 | 0.0 | 0.0 | 0.3 |
| 110.9 | A | 0.0 | 0.3 | 0.0 | 0.1 | 0.0 | 0.0 |
| 111.9 | A | 0.2 | 0.8 | 0.1 | 0.1 | 1.0 | 0.2 |
| 112.9 | A | 0.1 | 0.2 | 3.0 | 0.1 | 0.0 | 0.7 |
| 113.0 | A | 2.0 | 0.8 | 2.8 | 0.4 | 1.9 | 0.0 |
| 115.1 | A | 0.0 | 6.4 | 7.1 | 10.1 | 18.5 | 7.6 |
| 116.0 | A | 1.2 | 4.0 | 0.1 | 0.4 | 1.0 | 0.3 |
| 117.7 | A | 19.4 | 9.3 | 0.0 | 3.1 | 1.0 | 0.5 |
| 121.0 | A | 1.0 | 0.3 | 5.8 | 3.1 | 0.1 | 0.0 |
| 125.4 | A | 0.2 | 0.0 | 2.5 | 0.8 | 12.8 | 1.0 |
| 126.2 | A | 25.5 | 33.9 | 1.1 | 9.3 | 0.1 | 3.6 |
| 127.9 | A | 10.1 | 6.7 | 2.7 | 0.9 | 0.0 | 0.3 |
| 128.6 | A | 17.8 | 5.3 | 4.5 | 0.1 | 0.1 | 5.4 |
| 135.1 | A | 0.0 | 0.1 | 0.1 | 0.4 | 0.0 | 0.1 |
| 143.6 | A | 0.5 | 0.4 | 0.0 | 0.1 | 0.0 | 0.1 |
| 145.8 | A | 100.0 | 46.1 | 10.7 | 0.9 | 0.5 | 13.4 |
| 151.0 | A | 0.5 | 0.0 | 0.2 | 0.1 | 0.1 | 0.2 |
| 151.2 | A | 2.5 | 1.1 | 6.2 | 0.4 | 0.0 | 9.1 |
| 154.1 | A | 27.5 | 43.2 | 10.8 | 0.8 | 0.2 | 0.0 |
| 163.0 | A | 1.2 | 2.1 | 3.6 | 0.0 | 0.0 | 1.8 |
| 164.5 | A | 0.7 | 0.3 | 0.1 | 0.3 | 0.1 | 0.0 |
| 166.4 | A | 0.2 | 4.2 | 5.6 | 1.9 | 0.2 | 5.9 |
| 170.5 | A | 8.8 | 21.1 | 0.4 | 0.1 | 0.2 | 0.4 |
| 177.3 | A | 3.2 | 1.4 | 6.6 | 9.5 | 0.8 | 0.1 |
| 183.8 | A | 5.8 | 2.4 | 0.9 | 1.4 | 0.3 | 2.9 |
| 205.5 | A | 0.9 | 1.0 | 1.3 | 0.2 | 1.2 | 0.0 |
| 214.3 | A | 14.1 | 15.0 | 7.9 | 2.9 | 0.0 | 0.1 |
| 219.2 | A | 0.1 | 0.0 | 0.4 | 0.0 | 0.4 | 0.3 |
| 220.6 | A | 12.8 | 7.3 | 1.5 | 0.3 | 0.2 | 1.2 |
| 231.5 | A | 12.1 | 19.3 | 2.0 | 1.6 | 0.9 | 0.0 |
| 232.3 | A | 0.8 | 0.0 | 0.2 | 0.3 | 0.2 | 1.6 |
| 235.6 | A | 0.5 | 0.0 | 3.0 | 3.0 | 4.8 | 1.2 |
| 236.3 | A | 0.0 | 0.8 | 1.5 | 4.5 | 7.1 | 0.9 |
| 241.6 | A | 0.1 | 5.4 | 7.3 | 0.0 | 0.0 | 4.5 |
| 248.4 | A | 2.0 | 7.7 | 0.0 | 3.6 | 2.1 | 0.5 |
| 249.6 | A | 0.0 | 0.0 | 0.3 | 0.6 | 0.4 | 0.0 |
| 254.8 | A | 0.1 | 2.7 | 3.7 | 0.1 | 0.1 | 0.3 |
| 258.7 | A | 0.5 | 10.1 | 18.5 | 0.1 | 0.1 | 1.3 |
| 262.8 | A | 9.6 | 17.0 | 40.8 | 0.1 | 0.1 | 0.1 |
| 264.6 | A | 0.6 | 2.2 | 4.1 | 0.0 | 0.2 | 0.1 |

The polar modes' values are for transverse waves, and a geometry that makes a longitudinal or an oblique wave would shift them.

The Raman tensors are static ones, which hold for a laser well below the crystal's electronic transitions. On its k-mesh, r²SCAN+rVV10 gives a gap of 2.04 eV and a smallest direct gap of 2.08 eV. The r²SCAN run for the field gives a gap of 2.08 eV on its own mesh. The laser's 2.33 eV is above every gap calculated here, so the crystal is likely to absorb the light and scatter it resonantly.

These gaps are only a guide to where absorption starts, since semilocal functionals tend to make gaps too small, a k-mesh can miss the band edges, and excitons are left out. The modes' frequencies and symmetries don't depend on the laser, but the strengths are those of scattering far from resonance, and a spectrum measured with this laser may have different ones.

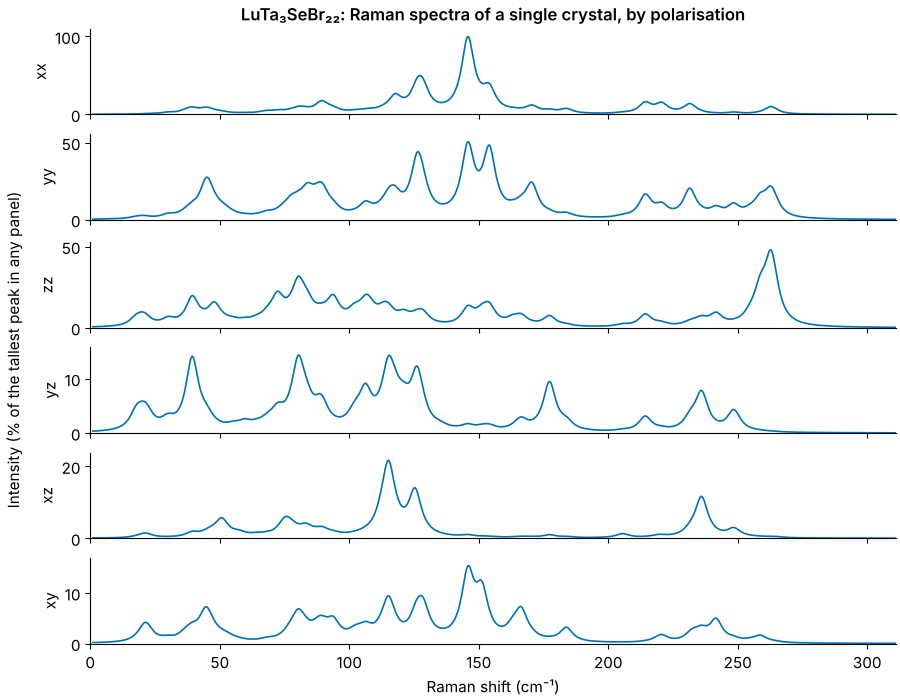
The Raman spectra of a single crystal of polymorph S2 of LuTa3SeBr22 at 532 nm and 300 K, with resonance left out. Each panel's two letters are the Cartesian axes along which the incoming and the scattered light are polarised, and each has its own scale. Lines are drawn 6 cm⁻¹ wide.
